# Growing a film: the amorphous limit and substrates: Ga2Sb5F21, polymorph S2

The nominal charges in Ga2Sb5F21 are Ga +3, Sb +3 and F -1.

Five copies of S1, of 112 atoms each, were melted in the learned potential at 1600 K, which is superheated and no melting point, and held there for 8 ps. Each liquid was relaxed as it stood, and also cooled from 1200 to 320 K at 27.5 K/ps and then relaxed.

To melt it, the crystal was expanded and heated in steps. The slowest element's mean square displacement in each step, as the median of the five, and then in each held liquid over its second half:
```
1200 K  2.34 Å²
1600 K  6.78 Å²
in the liquids: 7.8 8.5 9.8 7.6 7.2 Å²
```

Energies in meV/atom at 0 K. Strongest Bragg peak (S1 has 0.34; above 0.5 not counted as a glass, a test that a recrystallised sample would pass here). Share of the nominal anions bonded to another one.
```
melt  quench   E - E(S1)  V/V(S1)  Bragg peak  paired anions
   1  at once      +54.8     1.09        0.12           0.00
   2  at once      +53.9     1.18        0.15           0.00
   3  at once      +57.4     1.11        0.25           0.00
   4  at once      +52.4     1.08        0.13           0.00
   5  at once      +61.1     1.10        0.22           0.00
   1  cooled       +42.0     1.14        0.11           0.00
   2  cooled       +35.2     1.14        0.10           0.00
   3  cooled       +47.2     1.15        0.13           0.00
   4  cooled       +46.5     1.12        0.12           0.00
   5  cooled       +45.7     1.13        0.14           0.00
at once: 5 glasses, lowest +52.4, mean +55.9, standard deviation 3.4
cooled: 5 glasses, lowest +35.2, mean +43.3, standard deviation 5.0
```

The samples are small and were cooled in picoseconds, so a real amorphous film would lie lower, and the limit is an upper bound. The standard deviation is between melts, and leaves out the error of the potential. Only lattices were compared, with nothing calculated of the interface or of reactions at it. Matches in large cells often arise by chance.

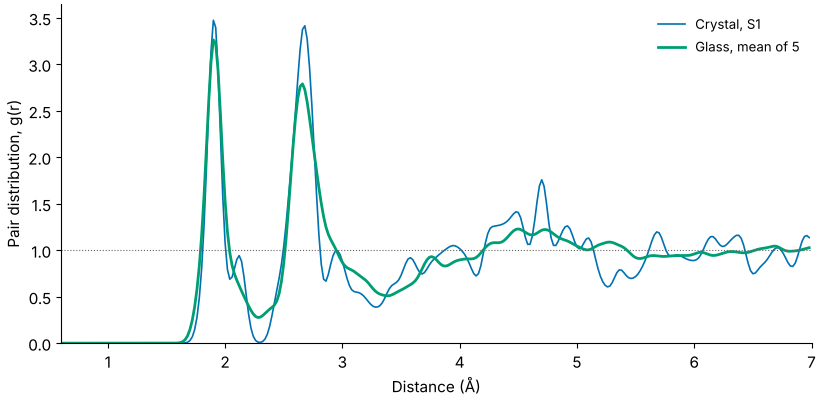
The pair distribution of all atoms in S1 and in the cooled glasses, broadened by 0.05 Å.

Each close polymorph's matches follow. Planes are indexed in the conventional cell on the first line, and a positive strain stretches the film.

```
S2: P1, a b c 4.724 8.628 9.941, angles 88.5 89.3 81.1, from DFT
substrate  face        film plane  cells, film:substrate  area (Å²)  film's strains (%)
Au         (1 1 1)     (1 0 0)                      1:12       87.5  +2.33 -0.29
Cu         (1 1 1)     (1 0 0)                      1:16       87.8  +2.54 -0.09
Pt         (1 1 1)     (0 1 0)                      2:14       93.6  +1.95 -2.28
CdTe       (1 1 0)     (0 1 0)                       2:3       90.3  -1.23 -2.69
substrates that match: 4 of 29
```

```
S1: C2, a b c 16.746 4.683 10.336, angles 90.0 95.3 90.0, from DFT
substrate  face        film plane  cells, film:substrate  area (Å²)  film's strains (%)
Al2O3      (0 1 -1 2)  (1 0 0)                       1:2       48.6  +1.43 -0.98
Pt         (1 1 1)     (2 0 -1)                      1:9       60.1  +2.75 -1.50
KBr        (0 0 1)     (1 0 -1)                      1:4       85.5  -1.29 -1.94
CdTe       (0 0 1)     (1 0 -1)                      1:4       85.1  -1.49 -2.15
MgF2       (0 0 1)     (1 0 -1)                      1:4       84.5  -1.87 -2.52
TiO2       (0 0 1)     (1 0 -1)                      1:4       84.0  -2.13 -2.78
substrates that match: 6 of 29
```

```
S5: P1, a b c 4.778 7.351 11.798, angles 83.1 89.9 89.4, from DFT
substrate  face        film plane  cells, film:substrate  area (Å²)  film's strains (%)
Al2O3      (1 0 -1 0)  (0 1 1)                       1:1       61.6  -0.56 -1.35
substrates that match: 1 of 29
```

```
S3: P1, a b c 4.781 7.297 11.842, angles 85.2 89.5 88.4, from DFT
substrates that match: 0 of 29
```

```
S6: P1, a b c 9.075 9.361 10.131, angles 90.6 92.3 110.5, from DFT
substrate  face        film plane  cells, film:substrate  area (Å²)  film's strains (%)
MgO        (0 0 1)     (0 0 1)                       1:9       78.9  +1.79 -2.63
Al2O3      (0 1 -1 2)  (1 0 0)                       1:4       97.2  +1.85 +0.66
CdTe       (0 0 1)     (1 -1 0)                      1:5      106.4  +2.94 -2.87
MgF2       (1 1 0)     (0 1 -1)                      1:6      118.1  +0.67 -2.14
substrates that match: 4 of 29
```

```
S4: P1, a b c 4.705 8.968 10.204, angles 96.3 102.0 96.8, from DFT
substrate  face        film plane  cells, film:substrate  area (Å²)  film's strains (%)
Pt         (1 1 1)     (0 1 0)                       1:7       46.8  +2.55 -2.86
GaP        (1 1 0)     (0 0 1)                       2:4       83.7  +2.80 -2.86
Si         (1 1 0)     (0 0 1)                       2:4       83.5  +2.71 -2.94
CdTe       (1 1 0)     (0 1 -2)                      1:3       90.3  +2.40 -2.27
substrates that match: 4 of 29
```

```
S7: P1, a b c 4.681 8.020 11.984, angles 71.9 85.9 77.3, from DFT
substrate  face        film plane  cells, film:substrate  area (Å²)  film's strains (%)
SiC        (0 0 0 1)   (0 0 1)                       2:9       73.6  +2.48 -1.88
KTaO3      (1 1 0)     (1 0 0)                       1:4       89.7  +0.39 -2.23
Ge         (1 1 0)     (1 0 0)                       1:4       90.4  +0.80 -1.83
GaAs       (1 1 0)     (1 0 0)                       1:4       90.3  +0.72 -1.92
CdTe       (1 1 1)     (1 0 0)                       1:5       92.1  +1.95 -1.10
MgO        (0 0 1)     (0 1 1)                      2:13      113.9  +0.26 -0.08
substrates that match: 6 of 29
```

```
S8: P1, a b c 4.676 9.002 11.002, angles 111.2 99.4 97.6, from DFT
substrate  face        film plane  cells, film:substrate  area (Å²)  film's strains (%)
Si         (1 1 0)     (0 0 1)                       2:4       83.5  +2.21 -2.06
GaP        (1 1 0)     (0 0 1)                       2:4       83.7  +2.30 -1.98
CaF2       (1 1 0)     (0 0 1)                       2:4       82.9  +1.80 -2.45
Al2O3      (0 0 0 1)   (0 1 1)                       1:4       78.1  +2.69 -1.55
Pt         (1 1 1)     (0 0 1)                      2:13       86.9  +2.91 +1.17
AlN        (0 0 0 1)   (0 1 0)                      2:12      100.0  +0.38 -1.89
substrates that match: 8 of 29, the first 6 shown
```

```
S23: P1, a b c 8.309 9.321 12.127, angles 93.9 104.7 110.1, from DFT
substrate  face        film plane  cells, film:substrate  area (Å²)  film's strains (%)
Cu         (1 1 1)     (1 0 -1)                     1:20      109.8  -1.55 -2.76
Al2O3      (1 1 -2 0)  (1 0 0)                       1:3      106.6  -2.71 -2.81
MgO        (0 0 1)     (1 0 0)                      1:13      113.9  +0.92 +0.10
substrates that match: 3 of 29
```

```
S96: P1, a b c 4.773 7.835 12.089, angles 108.3 91.8 101.1, from DFT
substrate  face        film plane  cells, film:substrate  area (Å²)  film's strains (%)
Pt         (1 1 1)     (0 0 1)                      2:11       73.5  +2.31 -2.10
GaP        (0 0 1)     (1 0 0)                       1:6       88.8  +0.64 -1.94
KTaO3      (1 1 0)     (1 0 0)                       1:4       89.7  +1.72 -1.95
Si         (0 0 1)     (1 0 0)                       1:6       88.6  +0.55 -2.02
CaF2       (0 0 1)     (1 0 0)                       1:6       87.9  +0.15 -2.41
SrTiO3     (0 0 1)     (1 0 0)                       1:6       91.1  +1.97 -0.64
substrates that match: 11 of 29, the first 6 shown
```

```
S489: P1, a b c 4.691 8.595 11.553, angles 103.0 97.3 98.9, from DFT
substrate  face        film plane  cells, film:substrate  area (Å²)  film's strains (%)
Al2O3      (0 0 0 1)   (0 1 -1)                      1:3       58.6  +2.28 -1.87
CdTe       (1 1 1)     (0 1 1)                       1:4       73.7  +0.74 -1.75
TiO2       (0 0 1)     (0 1 -2)                      1:4       84.0  +2.56 -2.82
MgF2       (0 0 1)     (0 1 -2)                      1:4       84.5  +2.84 -2.56
SrTiO3     (1 1 0)     (0 1 0)                       2:5      107.4  +1.79 -1.89
LiF        (0 0 1)     (1 0 0)                      1:12       94.9  +0.51 -2.41
substrates that match: 6 of 29
```

```
S444: P1, a b c 4.689 7.856 12.982, angles 72.7 84.8 87.5, from DFT
substrate  face        film plane  cells, film:substrate  area (Å²)  film's strains (%)
CdTe       (1 1 1)     (0 0 1)                       1:2       36.9  +2.88 -2.66
SiC        (0 0 0 1)   (0 0 1)                       2:9       73.6  +2.85 -2.70
MgAl2O4    (0 0 1)     (1 0 0)                       1:3       97.5  +2.67 -2.45
substrates that match: 3 of 29
```

```
S486: P1, a b c 4.826 8.861 11.284, angles 107.2 97.4 98.9, from DFT
substrate  face        film plane  cells, film:substrate  area (Å²)  film's strains (%)
Al2O3      (0 0 0 1)   (0 1 1)                       1:4       78.1  +1.11 -1.61
Pt         (1 1 1)     (0 1 1)                      1:12       80.2  +2.43 -0.33
GaP        (1 1 0)     (0 0 1)                       2:4       83.7  +1.87 -2.79
Si         (1 1 0)     (0 0 1)                       2:4       83.5  +1.78 -2.87
ZnO        (0 0 0 1)   (0 1 0)                      2:12      108.5  +0.91 -0.46
SrTiO3     (1 1 0)     (0 1 0)                       2:5      107.4  +0.77 -1.32
substrates that match: 11 of 29, the first 6 shown
```

Those substrates' conventional cells, in Å, as relaxed in r²SCAN+rVV10:
```
Au       Fm-3m     4.103 4.103 4.103
Cu       Fm-3m     3.561 3.561 3.561
Pt       Fm-3m     3.929 3.929 3.929
CdTe     F-43m     6.523 6.523 6.523
Al2O3    R-3c      4.750 4.750 12.962
KBr      Fm-3m     6.537 6.537 6.537
MgF2     P4_2/mnm  4.595 4.595 3.030
TiO2     P4_2/mnm  4.583 4.583 2.951
MgO      Fm-3m     4.187 4.187 4.187
GaP      F-43m     5.439 5.439 5.439
Si       Fd-3m     5.434 5.434 5.434
SiC      P6_3mc    3.074 3.074 10.063
KTaO3    Pm-3m     3.982 3.982 3.982
Ge       Fd-3m     5.654 5.654 5.654
GaAs     F-43m     5.649 5.649 5.649
CaF2     Fm-3m     5.413 5.413 5.413
AlN      P6_3mc    3.101 3.101 4.969
SrTiO3   Pm-3m     3.897 3.897 3.897
LiF      Fm-3m     3.977 3.977 3.977
MgAl2O4  Fd-3m     8.064 8.064 8.064
ZnO      P6_3mc    3.231 3.231 5.201
```
